# Native point defects: Sm4Au3Br11, polymorph S6

The nominal charges in Sm4Au3Br11 are Sm +2, Au +1 and Br -1.

## The set-up

The host is state S6. Its space group is P-1, with 36 atoms in its smallest cell.

Each defect is put in a supercell of 72 atoms, whose edges are 10.11, 11.96 and 18.50 Å and whose angles are 89.5°, 102.0° and 95.6°. A defect lies 10.11 Å from its nearest image. The supercell's vectors are the rows (−1, −1, 0), (−1, 1, 0) and (0, 0, −1) in the small cell's. The cell is held at the perfect crystal's size and shape, as suits a dilute defect, and all the atoms move, with no symmetry imposed.

The energies are from VASP in r²SCAN+rVV10, with plane waves to 420 eV and lighter PAW datasets than the crystal's own relaxation had, as is usual for supercells. The supercell's k-mesh is 2×2×2, with a Gaussian smearing of 0.1 eV. The atoms are relaxed on it, and it gives the energies that are used. Their change with a second, finer sampling wasn't measured. VASP's output for the small cell, with these settings, ended as follows.

```
       N       E                     dE             d eps       ncg     rms          rms(c)
DAV:   1    -0.937561656832E+03   -0.93756E+03   -0.12483E-03 13990   0.108E-01    0.615E-01
DAV:   2    -0.937561420929E+03    0.23590E-03   -0.43432E-04 12860   0.710E-02    0.244E-01
DAV:   3    -0.937561399027E+03    0.21901E-04   -0.14962E-04 11500   0.440E-02
   1 F= -.93756140E+03 E0= -.93746247E+03  d E =-.197866E+00  mag=    21.3038

  free  energy   TOTEN  =      -937.56139903 eV
  energy  without entropy=     -937.36353302  energy(sigma->0) =     -937.46246603
```

The perfect supercell's runs took 450 min of wall time on 16 CPU cores. VASP's last iterations for it, and its energy in eV, were these.

```
       N       E                     dE             d eps       ncg     rms          rms(c)
DAV:   1    -0.187521000117E+04   -0.18752E+04   -0.41962E-02 11680   0.273E-01    0.348E+00
DAV:   2    -0.187520254245E+04    0.74587E-02   -0.11341E-02  9448   0.380E-01    0.150E+00
DAV:   3    -0.187520154685E+04    0.99559E-03   -0.46706E-03  8888   0.218E-01
   1 F= -.18752015E+04 E0= -.18750074E+04  d E =-.388272E+00  mag=    42.5810

  free  energy   TOTEN  =     -1875.20154685 eV
  energy  without entropy=    -1874.81327470  energy(sigma->0) =    -1875.00741078
```

With these settings the largest force in the small cell was 0.214 eV/Å, so its atoms were relaxed again, which left 0.109 eV/Å on a 5×4×2 mesh. All the work on the small cell took 246 min of wall time on 60 CPU cores. The perfect supercell's energy is −1875.0074 eV, or −26.0418 eV per atom, against −937.4625/36 = −26.0406 from the small cell on that mesh. Defects are compared with the perfect supercell, and the second sampling shows how much of that difference cancels. The ions' moments start with 6 Sm up and 2 Sm down in the cell of 36 atoms, an order taken from the study of its magnetism. No Hubbard term is added.

A defect's formation energy is

E_f = E_defect − E_perfect − Σ n_i μ_i,

where n_i atoms of element i are added from a reservoir at the chemical potential μ_i. With no gap to speak of in these runs, the electrons screen any charge, so only neutral cells are needed.

## The chemical potentials

The potentials must add up to the crystal's energy, and mustn't be so high that another phase would grow instead. From the competing phases that the structure search had relaxed in its learned potential, those that bound this region were picked, with the pure elements, and calculated with the supercells' settings. Each takes the form that that potential puts lowest at 0 K, or a nearly equal one, so molecular elements are solids or lone molecules with no thermal energy. A phase marked as estimated was too large, didn't finish or ended in a false electronic state, and keeps the height that the learned potential gives it against the calculated ones. A phase whose cell had already been relaxed in DFT, for the crystal's stability, keeps that cell, and only its atoms move.

VASP's last line for each phase is this, with the cell that it's for.

```
Sm4             1 F= -.14399201E+03 E0= -.14395466E+03  d E =-.746883E-01  mag=    28.0712
Br6Sm2          1 F= -.16632710E+03 E0= -.16631965E+03  d E =-.149152E-01  mag=    10.0180
Au1             1 F= -.50384046E+02 E0= -.50383487E+02  d E =-.111702E-02
Br10Sm4         1 F= -.30595126E+03 E0= -.30589950E+03  d E =-.103518E+00  mag=    22.0000
Br4             1 F= -.52251281E+02 E0= -.52251281E+02  d E =-.799729E-36
```

A phase's energy is its E0 over its atoms, and its formation energy is that less the pure elements' in the same proportions. For the crystal that is −26.0406 − (0.2222 × (−35.9887) + 0.1667 × (−50.3835) + 0.6111 × (−13.0628)) = −1.663 eV per atom.

| Phase | Space group | Energy (eV/atom) | Formation energy (eV/atom) | In the learned potential | Source | Wall time |
|---|---|---|---|---|---|---|
| Sm | P6_3/mmc | −35.9887 | 0.000 | 0.000 | DFT | 48 min on 16 CPU cores, with the cell's relaxation |
| SmBr₃ | Cmcm | −20.7900 | −1.996 | −2.160 | DFT | 11 min on 16 CPU cores, with the cell held |
| Au | Fm-3m | −50.3835 | 0.000 | 0.000 | DFT | 2 min on 16 CPU cores, with the cell's relaxation |
| Sm₂Br₅ | P2_1/m | −21.8500 | −2.237 | −2.201 | DFT | 120 min on 16 CPU cores, with the cell held |
| Br | Cmce | −13.0628 | 0.000 | 0.000 | DFT | 4 min on 16 CPU cores, with the cell's relaxation |
| Sm₄Au₃Br₁₁ | P-1 | −26.0406 | −1.663 |  | DFT |  |

With these settings the crystal lies 94 meV per atom above a mixture of SmBr₃, Au and Sm₂Br₅, so no chemical potentials make it stable. A choice has to be made, and the one made here is to raise every other phase by those 94 meV per atom. The crystal then just touches that mixture, and the potentials can move only as far as the mixture's own can. This describes a metastable crystal that is kept from splitting, and a potential can exceed its pure element's by that much.

Writing Δμ for a potential less the pure element's, the crystal requires 0.2222 Δμ(Sm) + 0.1667 Δμ(Au) + 0.6111 Δμ(Br) = −1.663 eV. The region's corners are these, in eV.

| Δμ(Sm) | Δμ(Au) | Δμ(Br) | Phases that it touches |
|---|---|---|---|
| −6.97 | 0.09 | −0.21 | SmBr₃, Au, Sm₂Br₅ |

So the neighbouring phases leave the potentials no room, and there is only one condition, fixed by those rival phases.

## Choosing each defect's site

The small cell has 18 distinct sites, and the widest corners of the atoms' Voronoi cells give 8 distinct voids. Its vectors are (7.445, 0.000, 0.000), (−1.364, 8.083, 0.000) and (−2.481, −2.950, 18.094) Å.

| Site | Fractional coordinates | In the small cell | Nearest atom (Å) |
|---|---|---|---|
| Sm1 | 0.518 0.842 0.885 | 2 |  |
| Sm2 | 0.480 0.661 0.124 | 2 |  |
| Sm3 | 0.616 0.025 0.635 | 2 |  |
| Sm4 | 0.645 0.536 0.649 | 2 |  |
| Au1 | 0.682 0.689 0.492 | 2 |  |
| Au2 | 0.675 0.364 0.484 | 2 |  |
| Au3 | 0.024 0.435 0.561 | 2 |  |
| Br1 | 0.698 0.650 0.991 | 2 |  |
| Br2 | 0.706 0.154 0.988 | 2 |  |
| Br3 | 0.735 0.031 0.484 | 2 |  |
| Br4 | 0.926 0.323 0.674 | 2 |  |
| Br5 | 0.088 0.167 0.350 | 2 |  |
| Br6 | 0.622 0.251 0.319 | 2 |  |
| Br7 | 0.394 0.266 0.690 | 2 |  |
| Br8 | 0.732 0.090 0.802 | 2 |  |
| Br9 | 0.758 0.967 0.160 | 2 |  |
| Br10 | 0.249 0.388 0.189 | 2 |  |
| Br11 | 0.246 0.540 0.839 | 2 |  |
| void 1 | 0.059 0.087 0.073 | 2 | 3.05 |
| void 2 | 0.052 0.573 0.071 | 2 | 3.05 |
| void 3 | 0.969 0.460 0.043 | 2 | 2.89 |
| void 4 | 0.961 0.955 0.040 | 2 | 2.86 |
| void 5 | 0.950 0.728 0.117 | 2 | 2.71 |
| void 6 | 0.996 0.842 0.081 | 2 | 2.7 |
| void 7 | 0.937 0.263 0.230 | 2 | 2.63 |
| void 8 | 0.932 0.228 0.114 | 2 | 2.62 |

Every vacancy, interstitial and antisite was first relaxed, shaken and neutral, in the potential PET-OMat, with the far atoms held, and the lowest site of each kind went on to DFT. Cations and anions were put on one another's sites only where their electronegativities are close. The table gives the energy that it returned for each, in eV, with a star where the relaxation hadn't ended. The perfect supercell's was −291.306.

| Defect | Sites | Chosen |
|---|---|---|
| Sm vacancy | Sm1 −281.151; Sm2 −281.101; Sm3 −282.842; Sm4 −282.856 | Sm4 |
| Sm interstitial | void 1 −294.808; void 2 −294.833; void 3 −294.542; void 4 −294.604; void 5 −294.629; void 6 −294.645; void 7 −295.731; void 8 −294.546 | void 7 |
| Sm-on-Au antisite | Au1 −294.348; Au2 −294.254; Au3 −293.961 | Au1 |
| Au vacancy | Au1 −288.191; Au2 −288.112; Au3 −288.793 | Au3 |
| Au interstitial | void 1 −292.325; void 2 −292.318; void 3 −292.314; void 4 −292.301; void 5 −291.870; void 6 −291.929; void 7 −291.791; void 8 −292.309 | void 1 |
| Au-on-Sm antisite | Sm1 −284.253; Sm2 −284.232; Sm3 −284.840; Sm4 −285.091 | Sm4 |
| Au-on-Br antisite | Br1 −290.459; Br2 −290.496; Br3 −291.713; Br4 −290.740; Br5 −290.613; Br6 −290.752; Br7 −290.554; Br8 −290.470; Br9 −290.304; Br10 −290.442; Br11 −290.284 | Br3 |
| Br vacancy | Br1 −287.078; Br2 −287.242; Br3 −288.458*; Br4 −287.468; Br5 −287.328; Br6 −287.234; Br7 −287.127; Br8 −287.321; Br9 −286.627; Br10 −287.122; Br11 −286.604 | Br3 |
| Br interstitial | void 1 −292.989; void 2 −292.938; void 3 −292.914; void 4 −292.897; void 5 −292.974; void 6 −292.963; void 7 −291.975*; void 8 −291.970* | void 1 |
| Br-on-Au antisite | Au1 −290.024; Au2 −290.104; Au3 −290.564* | Au3 |

Together these 63 relaxations took 1 min of wall time on 60 CPU cores.

As a check on that choice, the same relaxations were made in PET-OMAD. The two potentials move the perfect crystal's atoms from DFT's places by 0.28 and 0.35 Å (root mean square). Where the second prefers another site, that one went to DFT too, and the lower energy counts.

| Defect | Sites |
|---|---|
| Sm vacancy | Sm1 −273.873; Sm2 −273.913; Sm3 −274.219; Sm4 −273.780 |
| Sm interstitial | void 1 −287.087; void 2 −287.083; void 3 −287.111; void 4 −287.034*; void 5 −287.151; void 6 −287.184*; void 7 −287.380; void 8 −287.248 |
| Sm-on-Au antisite | Au1 −283.985*; Au2 −283.909; Au3 −283.854* |
| Au vacancy | Au1 −277.906; Au2 −277.979; Au3 −278.142 |
| Au interstitial | void 1 −284.264; void 2 −284.285; void 3 −284.273; void 4 −284.219; void 5 −283.909; void 6 −283.706; void 7 −283.802; void 8 −283.846 |
| Au-on-Sm antisite | Sm1 −277.139; Sm2 −277.208; Sm3 −277.001*; Sm4 −277.148 |
| Au-on-Br antisite | Br1 −281.930; Br2 −282.141; Br3 −282.728; Br4 −281.755; Br5 −281.459; Br6 −281.723; Br7 −281.832; Br8 −281.781; Br9 −281.543; Br10 −281.735; Br11 −281.528 |
| Br vacancy | Br1 −278.207; Br2 −278.483; Br3 −278.508; Br4 −277.935; Br5 −277.807; Br6 −277.923; Br7 −277.966; Br8 −278.405; Br9 −277.957; Br10 −278.126; Br11 −278.051 |
| Br interstitial | void 1 −284.349; void 2 −284.294; void 3 −284.301; void 4 −284.273; void 5 −283.805*; void 6 −284.329; void 7 −283.614; void 8 −283.643* |
| Br-on-Au antisite | Au1 −280.033; Au2 −280.045*; Au3 −280.651 |

Together these 63 relaxations took 2 min of wall time on 60 CPU cores.

## The defects, one by one

Each energy's error bar adds these in quadrature, in this order: its change with the second sampling of k, and the energy that the optimiser still expected to gain, or that of the last three steps where a large force was left. The sum goes up to the next 0.01 eV, unless it's within 0.003 eV of the one below, and is never under 0.01 eV. In VASP's lines F is the free energy and E0 the energy without smearing, which is the one used, and the count of steps starts again whenever the program did.

### The Au vacancy, on site Au3

#### Charge 0

VASP printed this energy after each step of the relaxation, in eV, and then these last iterations.

```
   1 F= -.18226693E+04 E0= -.18224860E+04  d E =-.366657E+00  mag=    42.3721
   1 F= -.18244967E+04 E0= -.18243145E+04  d E =-.364384E+00  mag=    42.3992

       N       E                     dE             d eps       ncg     rms          rms(c)
DAV:   1    -0.182450263910E+04   -0.18245E+04   -0.25979E-02 10065   0.331E-01    0.284E+00
DAV:   2    -0.182449749069E+04    0.51484E-02   -0.77327E-03  9285   0.278E-01    0.122E+00
DAV:   3    -0.182449673512E+04    0.75558E-03   -0.28912E-03  8415   0.170E-01
   1 F= -.18244967E+04 E0= -.18243145E+04  d E =-.364384E+00  mag=    42.3992

  free  energy   TOTEN  =     -1824.49673512 eV
  energy  without entropy=    -1824.13235117  energy(sigma->0) =    -1824.31454314
```

It started from PET-OMat's structure, slightly shaken. In 2 steps F fell by 1.83 eV, E0 ended at −1824.3145 eV, and the largest force ended at 1.131 eV/Å. The relaxation hadn't ended, with about 0.10 eV still to gain, so the energy is an upper bound. The cell's moment is 42.35 μB, against 42.57 without the defect. The relaxation took 390 min of wall time on 60 CPU cores.

Its atoms are Br 1 to 44, Sm 45 to 60 and Au 61 to 71. These are the relaxed atoms nearest to the defect, and any others that moved far, with the moments that VASP found in their spheres.

| Atom | From the defect (Å) | Offset x, y, z (Å) | Moved (Å) | Moment (μB) |
|---|---|---|---|---|
| Au66 | 1.42 | 0.05 0.54 −1.31 | 1.22 | 0.00 |
| Br5 | 2.26 | −0.86 −1.21 1.70 | 0.35 | −0.04 |
| Au69 | 2.57 | 2.30 −0.69 −0.94 | 0.28 | 0.00 |
| Au62 | 2.89 | −2.40 −0.61 −1.50 | 0.23 | 0.00 |
| Au70 | 3.09 | 2.26 1.98 −0.73 | 0.27 | 0.00 |
| Au61 | 3.40 | −2.41 2.00 −1.31 | 0.31 | 0.00 |
| Sm50 | 3.50 | −3.10 0.52 1.53 | 0.06 | 5.07 |
| Br8 | 3.70 | −1.57 2.95 1.59 | 0.03 | −0.03 |
| Br32 | 3.70 | 2.00 2.19 2.22 | 0.05 | −0.03 |
| Br3 | 3.71 | −1.37 −3.14 −1.42 | 0.03 | 0.00 |
| Br33 | 3.97 | 2.74 −1.74 2.28 | 0.04 | −0.03 |
| Br29 | 4.42 | 1.41 −1.65 −3.85 | 0.07 | 0.03 |
| Br4 | 4.47 | 2.58 −3.56 −0.83 | 0.09 | 0.00 |
| Sm49 | 4.58 | −2.59 −3.50 1.44 | 0.14 | 5.09 |
| Br28 | 4.74 | 0.70 2.56 −3.92 | 0.34 | 0.04 |

E_defect − E_perfect = −1824.3145 − (−1875.0074) = 50.693 eV.

The error bar lacks the part for the sampling of k, which wasn't measured. The error bar is √(0.000² + 1.827²), which is rounded to 1.83 eV.

Against the pure elements, E_f = 50.693 + (−50.383) = 0.31 ± 1.83 eV. It becomes 0.31 + (0.09) = 0.40 eV when fixed by the rival phases.

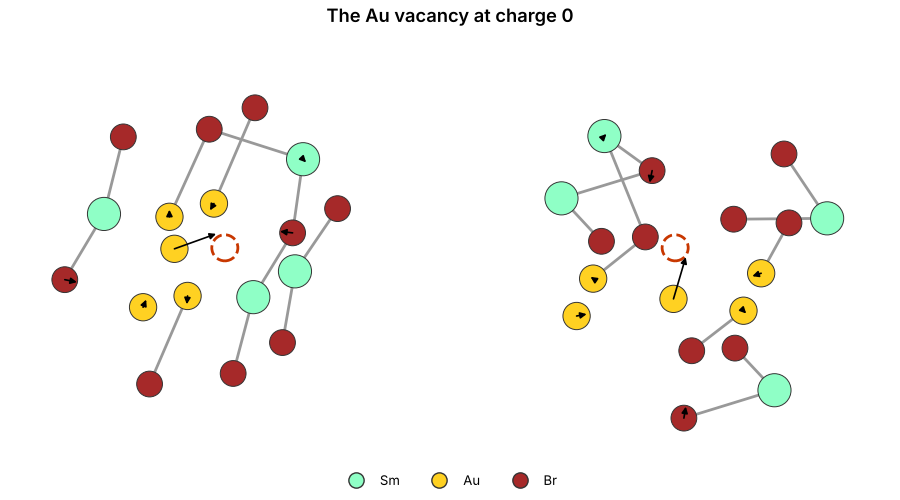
The relaxed atoms within 4.9 Å of the Au vacancy at charge 0, in two views. The dashed ring is the site that was emptied. An arrow starts at an atom's new place and shows the move that brought it there, at true scale, where that is over 0.1 Å.

### The Au-on-Sm antisite, on site Sm4

#### Charge 0, from Sm2

VASP printed this energy after each step of the relaxation, in eV, and then these last iterations.

```
   1 F= -.18806388E+04 E0= -.18804778E+04  d E =-.322073E+00  mag=    36.6263
   1 F= -.18813366E+04 E0= -.18811780E+04  d E =-.317187E+00  mag=    36.5967

       N       E                     dE             d eps       ncg     rms          rms(c)
DAV:   1    -0.188134054800E+04   -0.18813E+04   -0.43372E-02 12405   0.345E-01    0.238E+00
DAV:   2    -0.188133706071E+04    0.34873E-02   -0.11440E-02  8730   0.313E-01    0.109E+00
DAV:   3    -0.188133655469E+04    0.50601E-03   -0.34247E-03  9000   0.169E-01
   1 F= -.18813366E+04 E0= -.18811780E+04  d E =-.317187E+00  mag=    36.5967

  free  energy   TOTEN  =     -1881.33655469 eV
  energy  without entropy=    -1881.01936810  energy(sigma->0) =    -1881.17796140
```

It started from PET-OMAD's structure, slightly shaken. In 2 steps F fell by 0.70 eV, E0 ended at −1881.1780 eV, and the largest force ended at 0.400 eV/Å. The relaxation hadn't ended, with about 0.13 eV still to gain, so the energy is an upper bound. The cell's moment is 36.64 μB, against 42.57 without the defect. The relaxation took 390 min of wall time on 60 CPU cores.

Its atoms are Br 1 to 44, Sm 45 to 59 and Au 60 to 72. These are the relaxed atoms nearest to the defect, and any others that moved far, with the moments that VASP found in their spheres.

| Atom | From the defect (Å) | Offset x, y, z (Å) | Moved (Å) | Moment (μB) |
|---|---|---|---|---|
| Au66 (the defect's) | 0.00 | 0.00 0.00 0.00 | 2.00 | −0.08 |
| Br42 | 2.42 | 0.58 −2.34 0.15 | 0.37 | −0.03 |
| Br36 | 2.43 | −0.13 2.42 0.18 | 0.47 | −0.03 |
| Br23 | 3.02 | 0.20 −0.02 −3.01 | 0.07 | −0.09 |
| Br34 | 3.30 | −1.45 −0.38 2.94 | 0.17 | 0.03 |
| Br6 | 3.76 | 2.04 −0.80 3.06 | 0.00 | 0.02 |
| Br21 | 3.82 | 3.50 1.37 0.73 | 0.07 | −0.01 |
| Br43 | 4.35 | −3.91 1.67 0.89 | 0.29 | 0.02 |
| Br40 | 4.47 | −3.27 1.60 −2.59 | 0.14 | −0.05 |
| Br37 | 4.52 | −3.36 −2.96 0.63 | 0.21 | 0.01 |
| Br39 | 4.55 | −2.44 −2.68 −2.75 | 0.18 | −0.06 |
| Sm46 | 4.56 | −2.52 3.70 −0.86 | 0.12 | 5.00 |
| Sm54 | 4.63 | −1.22 −4.38 −0.83 | 0.10 | 5.00 |
| Br29 | 4.89 | 1.42 3.00 3.60 | 0.07 | 0.03 |

E_defect − E_perfect = −1881.1780 − (−1875.0074) = −6.171 eV.

The error bar lacks the part for the sampling of k, which wasn't measured. The error bar is √(0.000² + 0.698²), which is rounded to 0.70 eV.

Against the pure elements, E_f = −6.171 + (−35.989) − (−50.383) = 8.22 ± 0.70 eV. It becomes 8.22 + (−6.97) − (0.09) = 1.16 eV when fixed by the rival phases.

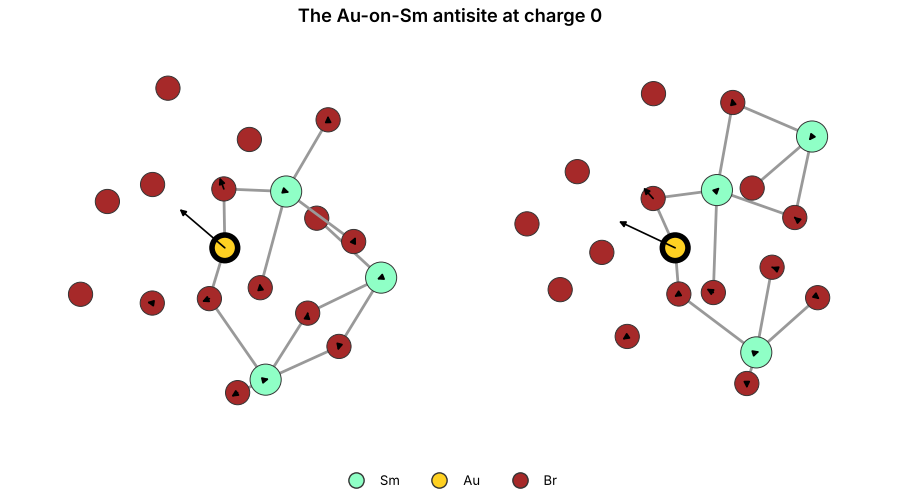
The relaxed atoms within 5.3 Å of the Au-on-Sm antisite at charge 0, in two views. The defect's own atom has a thick black ring. An arrow starts at an atom's new place and shows the move that brought it there, at true scale, where that is over 0.1 Å.

### The Au-on-Br antisite, on site Br3

#### Charge 0

VASP printed this energy after each step of the relaxation, in eV, and then these last iterations.

```
   1 F= -.19101393E+04 E0= -.19099452E+04  d E =-.388364E+00  mag=    42.4993
   1 F= -.19104385E+04 E0= -.19102418E+04  d E =-.393414E+00  mag=    42.5668

       N       E                     dE             d eps       ncg     rms          rms(c)
DAV:   1    -0.191044256919E+04   -0.19104E+04   -0.29203E-02 13410   0.451E-01    0.253E+00
DAV:   2    -0.191043886538E+04    0.37038E-02   -0.92219E-03 10860   0.256E-01    0.108E+00
DAV:   3    -0.191043847504E+04    0.39034E-03   -0.33866E-03  9510   0.157E-01
   1 F= -.19104385E+04 E0= -.19102418E+04  d E =-.393414E+00  mag=    42.5668

  free  energy   TOTEN  =     -1910.43847504 eV
  energy  without entropy=    -1910.04506129  energy(sigma->0) =    -1910.24176817
```

It started from PET-OMat's structure, slightly shaken. In 2 steps F fell by 0.30 eV, E0 ended at −1910.2418 eV, and the largest force ended at 0.542 eV/Å. The relaxation hadn't ended, with about 0.09 eV still to gain, so the energy is an upper bound. The cell's moment is 42.53 μB, against 42.57 without the defect. The relaxation took 390 min of wall time on 60 CPU cores.

Its atoms are Br 1 to 43, Sm 44 to 59 and Au 60 to 72. These are the relaxed atoms nearest to the defect, and any others that moved far, with the moments that VASP found in their spheres.

| Atom | From the defect (Å) | Offset x, y, z (Å) | Moved (Å) | Moment (μB) |
|---|---|---|---|---|
| Au66 (the defect's) | 0.00 | 0.00 0.00 0.00 | 0.29 | 0.00 |
| Au60 | 2.67 | −0.22 −2.65 −0.16 | 0.33 | 0.00 |
| Au68 | 2.71 | −1.16 2.44 −0.15 | 0.12 | 0.00 |
| Au62 | 3.01 | 1.26 2.56 0.95 | 0.48 | 0.00 |
| Sm56 | 3.09 | −1.44 −0.60 2.67 | 0.10 | 5.13 |
| Sm51 | 3.19 | −2.32 −0.27 −2.17 | 0.16 | −5.16 |
| Br8 | 3.73 | 1.04 −2.14 2.87 | 0.09 | −0.03 |
| Br26 | 3.74 | 0.38 1.65 3.34 | 0.06 | −0.03 |
| Br4 | 3.76 | −3.65 −0.74 0.49 | 0.09 | 0.00 |
| Br7 | 3.85 | 2.58 1.26 −2.56 | 0.06 | 0.03 |
| Br25 | 3.86 | 3.76 −0.77 0.39 | 0.08 | 0.00 |
| Br30 | 3.91 | −0.93 2.10 −3.17 | 0.02 | 0.02 |
| Br12 | 3.91 | −0.32 −2.05 −3.32 | 0.02 | 0.02 |
| Au70 | 4.32 | −3.79 2.03 0.35 | 0.07 | 0.00 |

E_defect − E_perfect = −1910.2418 − (−1875.0074) = −35.234 eV.

The error bar lacks the part for the sampling of k, which wasn't measured. The error bar is √(0.000² + 0.299²), which is rounded to 0.30 eV.

Against the pure elements, E_f = −35.234 − (−50.383) + (−13.063) = 2.09 ± 0.30 eV. It becomes 2.09 − (0.09) + (−0.21) = 1.78 eV when fixed by the rival phases.

## All the formation energies

| Defect | fixed by the rival phases (eV) | Error bar (eV) |
|---|---|---|
| Au vacancy | 0.40 | 1.83 |
| Au-on-Sm antisite | 1.16 | 0.70 |
| Au-on-Br antisite | 1.78 | 0.30 |

The Au-on-Sm antisite gave no energy from its chosen site, Sm4, so its value is from another start, Sm2, and may be far too high.

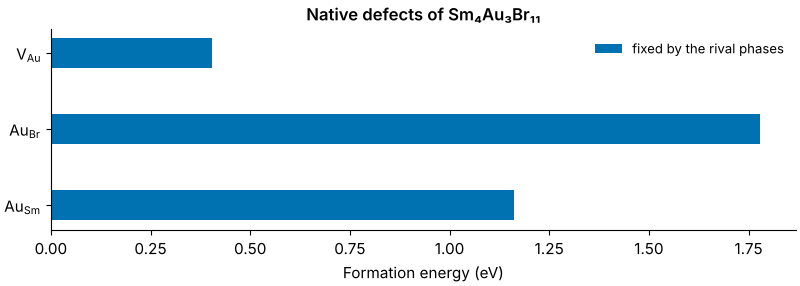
Each defect's formation energy at the chemical potentials that the neighbouring phases fix. V is a vacancy. A pair of elements is an atom of the first on a site of the second.

## Limits

The supercell has 72 atoms, and no larger one was tried. Each kind was calculated on one site, from one start, except for the few that were started again, where the lowest formation energy counts. Clusters and impurities are left out, so the cheapest defect is only that among defects of single atoms. The diagrams, the sets and the equilibrium lack the Sm vacancy at 0, Sm interstitial at 0, Sm-on-Au antisite at 0, Au interstitial at 0, Br vacancy at 0, Br interstitial at 0 and Br-on-Au antisite at 0, for which no run reached a usable energy. Of the 3 states that count, 3 hadn't finished relaxing. The Sm vacancy, Sm interstitial, Sm-on-Au antisite, Au interstitial, Br vacancy, Br interstitial and Br-on-Au antisite have no usable state. The error bars cover the unfinished relaxation, and leave out the k-points, the cell's size, the functional and any lower minimum that no start found. The ions' moments start with 6 Sm up and 2 Sm down in the cell of 36 atoms, an order taken from the study of its magnetism. No Hubbard term is added.
